# The melt: density, structure, diffusion and viscosity: GeRh8Au3, polymorph S1

GeRh8Au3 is treated as an alloy, with no charges.

Classical molecular dynamics of the melt in a learned interatomic potential, with diffusion from mean squared displacements and viscosity from the Green–Kubo relation. A melt has no memory of a polymorph, so this holds for the composition. The box holds 432 atoms for 82 ps, so the melt cannot part into two liquids or lose a gas as a real one might, and diffusion in so small a box is somewhat too slow. The nuclei are classical, and the potential has no explicit electrons.

A box of 432 atoms was melted at 2509 K and drawn out into a cube. Copies were run at 1.05, 1.2 and 1.35 times 1250 K, a working value that was set from the runs on polymorph S1 and is not a melting point. Each settled for 12 ps and was measured for 20 ps at zero pressure, and then ran for 50 ps at its mean volume with a weak thermostat. The time step was 3 fs.

A run is left out if it swelled to over 2.5 times the volume of the crystal at rest, as when something boils off, or if its volume drifted steadily by over 6% from the first three tenths of the measured stretch to the last three. So is any run hotter than one that swelled.

| T (K) | Volume over the crystal's | Drift (%) | Kept |
| --- | --- | --- | --- |
| 1310 | 1.10 ± 0.01 | 0.2 | yes |
| 1500 | 1.11 ± 0.01 | -0.1 | yes |
| 1690 | 1.12 ± 0.01 | -0.2 | yes |

## Density and heat capacity

The enthalpy is measured from the crystal at rest, whose volume is 14.53 Å³ per atom. Errors are from five blocks, and are doubled, since a melt's blocks are correlated. The density is 1.66054 × 123.898/V, where 123.898 is the mean atomic mass.

| T set (K) | T found (K) | Enthalpy (meV/atom) | V (Å³/atom) | Density (g/cm³) |
| --- | --- | --- | --- | --- |
| 1310 | 1312 | 559.2 ± 5.2 | 15.98 ± 0.02 | 12.874 ± 0.015 |
| 1500 | 1477 | 620.4 ± 4.7 | 16.12 ± 0.01 | 12.765 ± 0.010 |
| 1690 | 1664 | 691.8 ± 4.6 | 16.35 ± 0.02 | 12.584 ± 0.014 |

A melt that is still settling, or boiling, shows a drift. These are successive tenths of each measured stretch, as the enthalpy and V.

| Tenth | 1310 K | 1500 K | 1690 K |
| --- | --- | --- | --- |
| 1 | 560.7, 16.00 | 618.1, 16.12 | 698.1, 16.36 |
| 2 | 549.7, 15.93 | 620.1, 16.14 | 678.7, 16.37 |
| 3 | 564.0, 15.99 | 628.7, 16.17 | 691.4, 16.37 |
| 4 | 562.8, 16.03 | 625.5, 16.07 | 693.8, 16.32 |
| 5 | 564.5, 15.98 | 628.4, 16.13 | 696.4, 16.36 |
| 6 | 559.1, 15.97 | 615.0, 16.09 | 690.7, 16.34 |
| 7 | 550.8, 15.91 | 605.4, 16.05 | 697.8, 16.35 |
| 8 | 551.4, 16.01 | 619.9, 16.14 | 700.3, 16.38 |
| 9 | 568.6, 16.00 | 617.3, 16.13 | 677.6, 16.29 |
| 10 | 560.3, 15.99 | 625.5, 16.12 | 693.7, 16.35 |

A straight line's slope is Σ (T − T̄) y / Σ (T − T̄)², with the temperatures found, and its error is from the points' errors or their scatter, whichever is larger. With y = ln V the expansion is 4.03/62033 = 65 ± 7 × 10⁻⁶/K, and with y the enthalpy the heat capacity is 23383/62033 = 0.3769 meV/K per atom, or 4.37 ± 0.23 k.

## Structure

g(r) is the density of one element's atoms at a distance r from another's, over their mean density. It was gathered in steps of 0.05 Å, and is printed in steps of 0.1 Å from the first that isn't empty.

At 1310 K:

| r (Å) | Ge–Ge | Ge–Rh | Ge–Au | Rh–Rh | Rh–Au | Au–Au |
| --- | --- | --- | --- | --- | --- | --- |
| 2.15 | 0 | 0.19 | 0 | 0 | 0 | 0 |
| 2.25 | 0 | 1.24 | 0.04 | 0.07 | 0 | 0 |
| 2.35 | 0.01 | 3.35 | 0.19 | 0.55 | 0.03 | 0.04 |
| 2.45 | 0.01 | 4.45 | 0.52 | 1.83 | 0.27 | 0.58 |
| 2.55 | 0.04 | 4.14 | 0.82 | 3.37 | 0.92 | 2.61 |
| 2.65 | 0.21 | 3.20 | 0.89 | 4.03 | 1.67 | 5.12 |
| 2.75 | 0.29 | 2.29 | 0.81 | 3.58 | 1.92 | 6.25 |
| 2.85 | 0.37 | 1.63 | 0.77 | 2.70 | 1.79 | 5.95 |
| 2.95 | 0.64 | 1.29 | 0.70 | 1.91 | 1.39 | 4.68 |
| 3.05 | 0.66 | 0.98 | 0.62 | 1.33 | 1.04 | 3.50 |
| 3.15 | 0.83 | 0.81 | 0.54 | 0.95 | 0.79 | 2.67 |
| 3.25 | 0.97 | 0.68 | 0.52 | 0.72 | 0.59 | 2.04 |
| 3.35 | 1.01 | 0.64 | 0.53 | 0.59 | 0.47 | 1.61 |
| 3.45 | 1.25 | 0.59 | 0.48 | 0.54 | 0.41 | 1.41 |
| 3.55 | 1.21 | 0.59 | 0.53 | 0.51 | 0.35 | 1.18 |
| 3.65 | 1.40 | 0.56 | 0.48 | 0.51 | 0.32 | 1.02 |
| 3.75 | 1.55 | 0.60 | 0.47 | 0.53 | 0.34 | 1.00 |
| 3.85 | 1.50 | 0.66 | 0.46 | 0.58 | 0.35 | 0.96 |
| 3.95 | 1.84 | 0.70 | 0.52 | 0.63 | 0.36 | 0.96 |
| 4.05 | 1.88 | 0.85 | 0.53 | 0.70 | 0.39 | 0.94 |
| 4.15 | 1.65 | 0.99 | 0.62 | 0.81 | 0.45 | 1.03 |
| 4.25 | 1.67 | 1.14 | 0.62 | 0.97 | 0.52 | 1.06 |
| 4.35 | 1.61 | 1.25 | 0.70 | 1.13 | 0.63 | 1.16 |
| 4.45 | 1.54 | 1.32 | 0.77 | 1.30 | 0.73 | 1.29 |
| 4.55 | 1.53 | 1.36 | 0.82 | 1.42 | 0.83 | 1.40 |
| 4.65 | 1.44 | 1.37 | 0.85 | 1.46 | 0.91 | 1.52 |
| 4.75 | 1.51 | 1.38 | 0.90 | 1.46 | 0.99 | 1.62 |
| 4.85 | 1.37 | 1.35 | 0.91 | 1.44 | 0.99 | 1.69 |
| 4.95 | 1.28 | 1.36 | 0.93 | 1.37 | 1.03 | 1.79 |
| 5.05 | 1.24 | 1.36 | 0.97 | 1.37 | 1.05 | 1.87 |
| 5.15 | 1.14 | 1.30 | 0.95 | 1.34 | 1.07 | 1.85 |
| 5.25 | 1.15 | 1.22 | 0.94 | 1.29 | 1.07 | 1.84 |
| 5.35 | 0.99 | 1.13 | 0.88 | 1.22 | 1.05 | 1.78 |
| 5.45 | 0.82 | 1.04 | 0.81 | 1.11 | 1.01 | 1.76 |
| 5.55 | 0.84 | 0.97 | 0.78 | 1.02 | 0.94 | 1.62 |
| 5.65 | 0.85 | 0.89 | 0.72 | 0.92 | 0.87 | 1.51 |
| 5.75 | 0.80 | 0.86 | 0.69 | 0.84 | 0.81 | 1.39 |
| 5.85 | 0.84 | 0.85 | 0.69 | 0.79 | 0.75 | 1.24 |
| 5.95 | 0.79 | 0.85 | 0.70 | 0.77 | 0.71 | 1.13 |

At 1500 K:

| r (Å) | Ge–Ge | Ge–Rh | Ge–Au | Rh–Rh | Rh–Au | Au–Au |
| --- | --- | --- | --- | --- | --- | --- |
| 2.05 | 0 | 0.01 | 0 | 0 | 0 | 0 |
| 2.15 | 0 | 0.26 | 0.01 | 0.01 | 0 | 0 |
| 2.25 | 0 | 1.46 | 0.06 | 0.12 | 0 | 0 |
| 2.35 | 0 | 3.27 | 0.30 | 0.70 | 0.06 | 0.06 |
| 2.45 | 0.03 | 4.29 | 0.61 | 1.94 | 0.41 | 0.86 |
| 2.55 | 0.04 | 3.92 | 0.83 | 3.23 | 1.13 | 2.69 |
| 2.65 | 0.22 | 3.04 | 0.87 | 3.66 | 1.85 | 4.68 |
| 2.75 | 0.29 | 2.21 | 0.80 | 3.26 | 2.04 | 5.63 |
| 2.85 | 0.50 | 1.69 | 0.78 | 2.54 | 1.82 | 5.19 |
| 2.95 | 0.57 | 1.30 | 0.66 | 1.83 | 1.42 | 4.12 |
| 3.05 | 0.59 | 1.06 | 0.63 | 1.31 | 1.11 | 3.26 |
| 3.15 | 0.79 | 0.82 | 0.58 | 0.97 | 0.85 | 2.39 |
| 3.25 | 1.05 | 0.75 | 0.51 | 0.76 | 0.66 | 1.93 |
| 3.35 | 1.03 | 0.68 | 0.53 | 0.63 | 0.54 | 1.57 |
| 3.45 | 1.22 | 0.62 | 0.46 | 0.58 | 0.46 | 1.30 |
| 3.55 | 1.01 | 0.62 | 0.48 | 0.54 | 0.41 | 1.15 |
| 3.65 | 1.20 | 0.61 | 0.44 | 0.55 | 0.40 | 1.02 |
| 3.75 | 1.21 | 0.63 | 0.47 | 0.56 | 0.38 | 1.00 |
| 3.85 | 1.38 | 0.69 | 0.52 | 0.61 | 0.38 | 0.99 |
| 3.95 | 1.50 | 0.79 | 0.52 | 0.64 | 0.40 | 0.98 |
| 4.05 | 1.59 | 0.89 | 0.58 | 0.72 | 0.45 | 0.96 |
| 4.15 | 1.56 | 1.00 | 0.59 | 0.83 | 0.50 | 1.00 |
| 4.25 | 1.64 | 1.14 | 0.61 | 0.94 | 0.56 | 1.02 |
| 4.35 | 1.55 | 1.25 | 0.72 | 1.09 | 0.65 | 1.18 |
| 4.45 | 1.43 | 1.31 | 0.76 | 1.24 | 0.76 | 1.26 |
| 4.55 | 1.62 | 1.36 | 0.82 | 1.33 | 0.82 | 1.36 |
| 4.65 | 1.49 | 1.35 | 0.85 | 1.39 | 0.92 | 1.46 |
| 4.75 | 1.20 | 1.35 | 0.88 | 1.41 | 0.97 | 1.59 |
| 4.85 | 1.43 | 1.32 | 0.90 | 1.38 | 1.00 | 1.66 |
| 4.95 | 1.32 | 1.34 | 0.95 | 1.37 | 1.05 | 1.72 |
| 5.05 | 1.23 | 1.34 | 0.92 | 1.35 | 1.06 | 1.72 |
| 5.15 | 1.13 | 1.30 | 0.93 | 1.30 | 1.09 | 1.79 |
| 5.25 | 1.08 | 1.23 | 0.88 | 1.27 | 1.08 | 1.81 |
| 5.35 | 0.96 | 1.16 | 0.85 | 1.21 | 1.04 | 1.73 |
| 5.45 | 0.93 | 1.04 | 0.83 | 1.11 | 1.01 | 1.72 |
| 5.55 | 0.89 | 0.97 | 0.77 | 1.02 | 0.94 | 1.57 |
| 5.65 | 0.95 | 0.92 | 0.73 | 0.94 | 0.88 | 1.50 |
| 5.75 | 0.84 | 0.89 | 0.69 | 0.87 | 0.82 | 1.31 |
| 5.85 | 0.92 | 0.87 | 0.68 | 0.82 | 0.78 | 1.22 |
| 5.95 | 0.86 | 0.88 | 0.66 | 0.80 | 0.73 | 1.15 |

At 1690 K:

| r (Å) | Ge–Ge | Ge–Rh | Ge–Au | Rh–Rh | Rh–Au | Au–Au |
| --- | --- | --- | --- | --- | --- | --- |
| 2.05 | 0 | 0.02 | 0 | 0 | 0 | 0 |
| 2.15 | 0 | 0.30 | 0.01 | 0.01 | 0 | 0 |
| 2.25 | 0 | 1.54 | 0.13 | 0.18 | 0 | 0 |
| 2.35 | 0.01 | 3.21 | 0.34 | 0.80 | 0.09 | 0.11 |
| 2.45 | 0.03 | 4.04 | 0.76 | 2.02 | 0.45 | 0.91 |
| 2.55 | 0.14 | 3.60 | 0.96 | 3.16 | 1.16 | 2.81 |
| 2.65 | 0.20 | 2.88 | 1.06 | 3.48 | 1.76 | 4.49 |
| 2.75 | 0.35 | 2.18 | 0.97 | 3.16 | 1.94 | 5.14 |
| 2.85 | 0.43 | 1.64 | 0.91 | 2.45 | 1.76 | 4.83 |
| 2.95 | 0.62 | 1.25 | 0.78 | 1.82 | 1.41 | 3.93 |
| 3.05 | 0.73 | 1.04 | 0.72 | 1.34 | 1.11 | 3.15 |
| 3.15 | 0.70 | 0.87 | 0.68 | 1.03 | 0.86 | 2.46 |
| 3.25 | 0.76 | 0.74 | 0.62 | 0.81 | 0.71 | 1.98 |
| 3.35 | 0.96 | 0.69 | 0.60 | 0.69 | 0.57 | 1.55 |
| 3.45 | 1.05 | 0.63 | 0.52 | 0.63 | 0.50 | 1.30 |
| 3.55 | 1.04 | 0.63 | 0.57 | 0.57 | 0.45 | 1.23 |
| 3.65 | 1.04 | 0.63 | 0.55 | 0.57 | 0.42 | 1.08 |
| 3.75 | 1.24 | 0.66 | 0.59 | 0.60 | 0.41 | 1.04 |
| 3.85 | 1.37 | 0.70 | 0.56 | 0.62 | 0.42 | 1.00 |
| 3.95 | 1.44 | 0.75 | 0.57 | 0.67 | 0.42 | 0.99 |
| 4.05 | 1.48 | 0.86 | 0.62 | 0.74 | 0.47 | 0.97 |
| 4.15 | 1.47 | 0.96 | 0.68 | 0.82 | 0.51 | 1.05 |
| 4.25 | 1.44 | 1.09 | 0.71 | 0.95 | 0.57 | 1.03 |
| 4.35 | 1.61 | 1.15 | 0.78 | 1.07 | 0.65 | 1.13 |
| 4.45 | 1.47 | 1.23 | 0.85 | 1.20 | 0.73 | 1.21 |
| 4.55 | 1.48 | 1.23 | 0.92 | 1.31 | 0.82 | 1.32 |
| 4.65 | 1.37 | 1.27 | 0.92 | 1.37 | 0.88 | 1.42 |
| 4.75 | 1.31 | 1.30 | 0.97 | 1.40 | 0.94 | 1.51 |
| 4.85 | 1.45 | 1.30 | 0.99 | 1.39 | 0.99 | 1.63 |
| 4.95 | 1.37 | 1.30 | 1.03 | 1.37 | 1.02 | 1.66 |
| 5.05 | 1.30 | 1.29 | 1.04 | 1.36 | 1.06 | 1.71 |
| 5.15 | 1.21 | 1.24 | 0.95 | 1.30 | 1.07 | 1.75 |
| 5.25 | 1.13 | 1.17 | 0.95 | 1.28 | 1.07 | 1.75 |
| 5.35 | 1.00 | 1.11 | 0.89 | 1.19 | 1.04 | 1.71 |
| 5.45 | 1.05 | 1.04 | 0.87 | 1.13 | 1.01 | 1.66 |
| 5.55 | 0.99 | 0.98 | 0.84 | 1.03 | 0.95 | 1.53 |
| 5.65 | 0.87 | 0.93 | 0.81 | 0.96 | 0.88 | 1.45 |
| 5.75 | 0.91 | 0.91 | 0.77 | 0.90 | 0.82 | 1.34 |
| 5.85 | 0.90 | 0.90 | 0.75 | 0.85 | 0.79 | 1.25 |
| 5.95 | 0.88 | 0.88 | 0.74 | 0.83 | 0.76 | 1.17 |

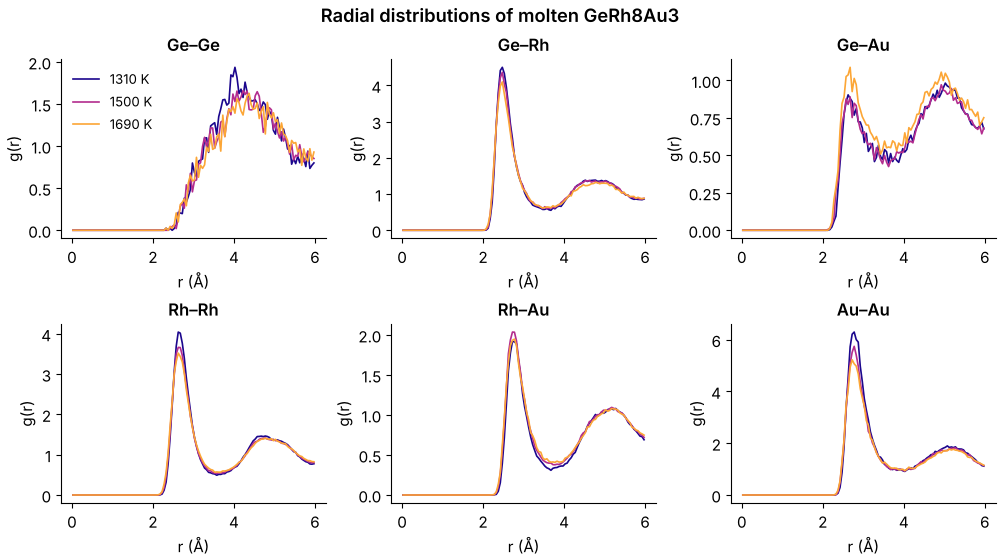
The radial distribution of each pair of elements in molten GeRh8Au3, at 1310, 1500 and 1690 K.

The number of neighbours is the integral of 4πr²ρ g(r) out to the minimum after the first peak, on the finer steps. A peak under 0.8 doesn't count, and a pair is left out unless g(r), smoothed, then falls to under 1 and under 0.6 of the peak within the range gathered.

| T (K) | Pair | Peak (Å) | Height | Minimum (Å) | Of the second round the first | Of the first round the second |
| --- | --- | --- | --- | --- | --- | --- |
| 1500 | Ge–Ge | 4.23 | 1.7 | 5.80 | 4.44 | 4.44 |
| 1690 | Ge–Ge | 4.38 | 1.6 | 5.80 | 4.38 | 4.38 |
| 1310 | Ge–Rh | 2.48 | 4.5 | 3.65 | 10.13 | 1.27 |
| 1500 | Ge–Rh | 2.48 | 4.4 | 3.60 | 9.86 | 1.23 |
| 1690 | Ge–Rh | 2.48 | 4.1 | 3.55 | 9.26 | 1.16 |
| 1310 | Ge–Au | 2.62 | 0.9 | 3.85 | 1.69 | 0.56 |
| 1500 | Ge–Au | 2.68 | 0.9 | 3.65 | 1.41 | 0.47 |
| 1690 | Ge–Au | 2.68 | 1.1 | 3.50 | 1.45 | 0.48 |
| 1310 | Rh–Rh | 2.62 | 4.0 | 3.60 | 9.39 | 9.39 |
| 1500 | Rh–Rh | 2.62 | 3.7 | 3.60 | 9.08 | 9.08 |
| 1690 | Rh–Rh | 2.62 | 3.5 | 3.65 | 9.19 | 9.19 |
| 1310 | Rh–Au | 2.73 | 1.9 | 3.70 | 2.03 | 5.41 |
| 1500 | Rh–Au | 2.73 | 2.0 | 3.80 | 2.32 | 6.17 |
| 1690 | Rh–Au | 2.78 | 1.9 | 3.80 | 2.31 | 6.15 |
| 1310 | Au–Au | 2.78 | 6.3 | 4.00 | 7.47 | 7.47 |
| 1500 | Au–Au | 2.78 | 5.7 | 4.05 | 7.09 | 7.09 |
| 1690 | Au–Au | 2.73 | 5.2 | 4.00 | 6.73 | 6.73 |

## Diffusion

The mean squared displacement of Ge, in Å²:

| Time (ps) | 1310 K | 1500 K | 1690 K |
| --- | --- | --- | --- |
| 0.1 | 0.20 | 0.24 | 0.27 |
| 0.2 | 0.37 | 0.45 | 0.52 |
| 0.3 | 0.48 | 0.59 | 0.72 |
| 0.4 | 0.57 | 0.72 | 0.90 |
| 0.7 | 0.80 | 1.05 | 1.39 |
| 1.2 | 1.13 | 1.56 | 2.14 |
| 1.9 | 1.56 | 2.20 | 3.15 |
| 3.1 | 2.30 | 3.30 | 4.87 |
| 5.0 | 3.49 | 4.96 | 7.50 |
| 7.5 | 5.10 | 7.01 | 11.00 |
| 10.0 | 6.66 | 9.01 | 14.46 |
| 12.5 | 8.04 | 10.79 | 17.67 |
| 15.0 | 9.58 | 12.96 | 21.27 |
| 17.5 | 10.86 | 15.25 | 24.45 |
| 20.0 | 12.26 | 17.45 | 28.11 |

The mean squared displacement of Rh, in Å²:

| Time (ps) | 1310 K | 1500 K | 1690 K |
| --- | --- | --- | --- |
| 0.1 | 0.17 | 0.20 | 0.22 |
| 0.2 | 0.28 | 0.35 | 0.40 |
| 0.3 | 0.36 | 0.46 | 0.55 |
| 0.4 | 0.43 | 0.56 | 0.69 |
| 0.7 | 0.59 | 0.83 | 1.06 |
| 1.2 | 0.83 | 1.23 | 1.64 |
| 1.9 | 1.13 | 1.78 | 2.45 |
| 3.1 | 1.65 | 2.73 | 3.83 |
| 5.0 | 2.44 | 4.22 | 6.00 |
| 7.5 | 3.57 | 6.15 | 8.97 |
| 10.0 | 4.58 | 7.92 | 11.91 |
| 12.5 | 5.60 | 9.64 | 14.87 |
| 15.0 | 6.62 | 11.52 | 17.76 |
| 17.5 | 7.60 | 13.28 | 20.80 |
| 20.0 | 8.64 | 15.12 | 23.67 |

The mean squared displacement of Au, in Å²:

| Time (ps) | 1310 K | 1500 K | 1690 K |
| --- | --- | --- | --- |
| 0.1 | 0.12 | 0.14 | 0.15 |
| 0.2 | 0.28 | 0.33 | 0.37 |
| 0.3 | 0.40 | 0.48 | 0.56 |
| 0.4 | 0.50 | 0.60 | 0.72 |
| 0.7 | 0.71 | 0.92 | 1.15 |
| 1.2 | 0.99 | 1.39 | 1.80 |
| 1.9 | 1.35 | 2.01 | 2.66 |
| 3.1 | 1.95 | 3.06 | 4.07 |
| 5.0 | 2.87 | 4.70 | 6.31 |
| 7.5 | 4.14 | 6.83 | 9.32 |
| 10.0 | 5.31 | 8.96 | 12.15 |
| 12.5 | 6.55 | 11.13 | 15.07 |
| 15.0 | 7.66 | 13.23 | 18.04 |
| 17.5 | 8.89 | 15.38 | 20.76 |
| 20.0 | 10.06 | 17.24 | 23.59 |

D is a sixth of the slope between a tenth and four tenths of the run, with an error from resampling the atoms. The table has it in 10⁻⁵ cm²/s, which is a tenth of an Å²/ps.

| Element | 1310 K | 1500 K | 1690 K |
| --- | --- | --- | --- |
| Ge | 0.97 ± 0.12 | 1.37 ± 0.13 | 2.27 ± 0.21 |
| Rh | 0.68 ± 0.03 | 1.20 ± 0.05 | 1.96 ± 0.08 |
| Au | 0.79 ± 0.05 | 1.40 ± 0.08 | 1.91 ± 0.12 |

## Viscosity

The viscosity is V/kT times the integral of a shear stress's correlation with itself. Five independent shear stresses were followed, each in two halves of the run, and the error is the standard error of those ten. The table has the integral in mPa s against its upper limit.

| Limit (ps) | 1310 K | 1500 K | 1690 K |
| --- | --- | --- | --- |
| 0.2 | 5.34 ± 0.36 | 4.83 ± 0.25 | 4.14 ± 0.19 |
| 0.4 | 7.21 ± 0.59 | 6.30 ± 0.45 | 5.20 ± 0.35 |
| 0.6 | 8.56 ± 0.79 | 7.07 ± 0.59 | 5.80 ± 0.40 |
| 0.8 | 9.41 ± 0.76 | 7.63 ± 0.68 | 6.24 ± 0.50 |
| 1.0 | 10.05 ± 0.77 | 8.15 ± 0.79 | 6.62 ± 0.67 |
| 1.2 | 10.30 ± 0.78 | 8.37 ± 0.85 | 6.85 ± 0.79 |
| 1.4 | 10.46 ± 0.82 | 8.53 ± 0.85 | 7.08 ± 0.89 |
| 1.6 | 10.47 ± 0.86 | 8.45 ± 0.91 | 7.00 ± 1.00 |
| 1.8 | 10.50 ± 0.81 | 8.31 ± 0.97 | 6.86 ± 1.07 |
| 2.0 | 10.51 ± 0.76 | 8.23 ± 1.04 | 6.84 ± 1.16 |
| 2.2 | 10.49 ± 0.88 | 8.32 ± 0.98 | 6.57 ± 1.27 |
| 2.4 | 10.64 ± 1.04 | 8.35 ± 1.05 | 6.39 ± 1.38 |
| 2.6 | 10.88 ± 1.09 | 8.56 ± 1.17 | 6.30 ± 1.49 |
| 2.8 | 11.14 ± 1.19 | 8.87 ± 1.33 | 6.30 ± 1.62 |
| 3.0 | 11.58 ± 1.35 | 8.91 ± 1.44 | 6.32 ± 1.66 |
| 3.2 | 12.07 ± 1.45 | 9.11 ± 1.59 | 6.53 ± 1.70 |
| 3.4 | 12.38 ± 1.52 | 9.46 ± 1.74 | 6.68 ± 1.68 |
| 3.6 | 12.74 ± 1.55 | 9.78 ± 1.82 | 7.01 ± 1.74 |
| 3.8 | 13.03 ± 1.60 | 10.08 ± 1.89 | 7.23 ± 1.79 |
| 4.0 | 13.18 ± 1.63 | 10.12 ± 1.80 | 7.34 ± 1.80 |

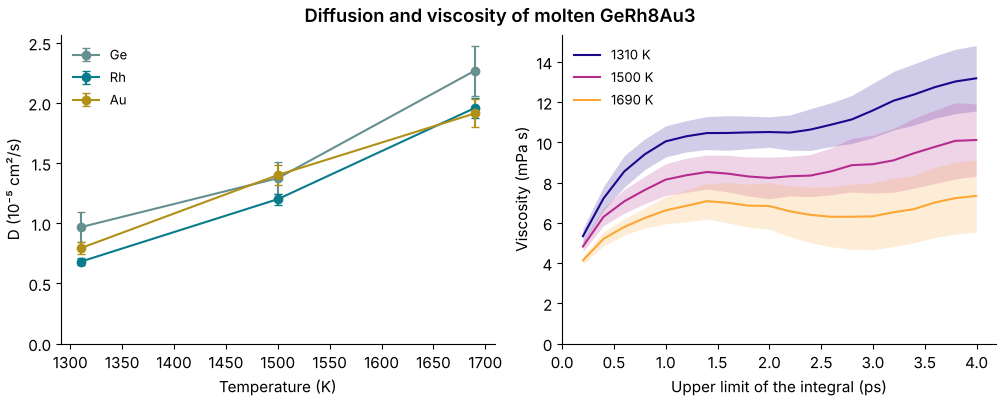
Each element's diffusion coefficient in molten GeRh8Au3 against temperature (left), and the Green–Kubo integral of its shear stress with its standard error (right). Its noise grows with the limit, so a viscosity is read from the first stretch that rises by under 15%, if there is one, and leaves out any later drift.

Noise grows with the limit, so the value taken is the mean over the first stretch, from 0.6, 1, 1.4 or 2 ps to twice that, in which the integral rises by under 15%. Half that stretch's change is added to its error in quadrature. Failing such a stretch the last is used, and gives only a lower limit if the rise is larger than the error. At 1310 K it is 10.38 ± 0.83 mPa s, from 1 to 2 ps. At 1500 K it is 8.34 ± 0.90 mPa s, from 1 to 2 ps. At 1690 K it is 6.87 ± 0.94 mPa s, from 1 to 2 ps.
